# Isotope shifts of the vibrations: RbCu2BO3, polymorph S3

The nominal charges in RbCu2BO3 are Rb +1, Cu +1, B +3 and O -2.

The modes are from r²SCAN+rVV10, in our DFT code.

Changing an isotope changes the masses and leaves the force constants alone, so the shifts show which atoms each line belongs to. The dynamical matrix was built again from the force constants that were calculated for the vibrations at Γ, with each of the elements below in turn given another mass, and modes were paired by the overlap of their eigenvectors. A star marks a pair whose squared overlap is under 0.7, where the new mass mixes neighbouring modes and the shift means little. The masses are physical constants.

| Element | Usual mass (amu) | Substituted mass (amu) |
| --- | --- | --- |
| B | 10.810 | 10.013 |
| O | 15.999 | 17.999 |
| Cu | 63.546 | 64.928 |
| Rb | 85.468 | 86.909 |

| cm⁻¹ | Symmetry | B's share (%), and shift with ¹⁰B (cm⁻¹) | O's share (%), and shift with ¹⁸O (cm⁻¹) | Cu's share (%), and shift with ⁶⁵Cu (cm⁻¹) | Rb's share (%), and shift with ⁸⁷Rb (cm⁻¹) |
| --- | --- | --- | --- | --- | --- |
| 26.0 | A | 1, 0.01 | 10, -0.17 | 40, -0.11 | 48, -0.10 |
| 35.9 | A | 1, 0.01 | 21, -0.47 | 39, -0.15 | 39, -0.12 |
| 43.1 | B3 | 0, 0.00 | 20, -0.54 | 13, -0.06 | 67, -0.24 |
| 44.1 | B1 | 0, 0.01 | 8, -0.23 | 12, -0.06 | 79, -0.29 |
| 51.0 | B2 | 0, 0.00 | 19, -0.61 | 57, -0.31 | 24, -0.10 |
| 55.3 | B2 | 2, 0.04 | 25, -0.86 | 55, -0.33 | 18, -0.08 |
| 58.3 | B1 | 4, 0.09 | 40, -1.42 | 54, -0.34 | 1, -0.01 |
| 59.2 | A | 3, 0.06 | 18, -0.70 | 36, -0.23 | 43, -0.22 |
| 60.7 | B3 | 0, 0.01 | 3, -0.12 | 8, -0.06 | 88, -0.45 |
| 62.7 | B2 | 3, 0.06 | 12, -0.44 | 18, -0.12 | 68, -0.35 |
| 65.4 | A | 3, 0.06 | 16, -0.62 | 39, -0.27 | 42, -0.22 |
| 73.4 | B1 | 1, 0.04 | 18, -0.82 | 38, -0.30 | 42, -0.26 |
| 79.2 | B2 | 3, 0.08 | 12, -0.59 | 68, -0.58 | 18, -0.12 |
| 85.4 | A | 2, 0.05 | 13, -0.67 | 54, -0.50 | 32, -0.22 |
| 89.2 | B3 | 0, 0.00 | 22, -1.21 | 47, -0.45 | 31, -0.23 |
| 103.5 | B1 | 1, 0.03 | 6, -0.41 | 24, -0.27 | 69, -0.59 |
| 109.9 | B3 | 0, 0.00 | 3, -0.20 | 78, -0.92 | 19, -0.18 |
| 111.6 | B2 | 0, 0.02 | 2, -0.17 | 52, -0.62 | 45, -0.42 |
| 111.8 | A | 0, 0.00 | 1, -0.06 | 74, -0.89 | 25, -0.24 |
| 117.0 | B1 | 0, 0.01 | 36, -2.75 | 57, -0.73 | 7, -0.07 |
| 120.0 | B3 | 0, 0.01 | 2, -0.16 | 96, -1.23 | 2, -0.02 |
| 120.8 | B2 | 3, 0.11 | 37, -2.98 | 38, -0.50 | 22, -0.23 |
| 121.3 | A | 1, 0.03 | 2, -0.15 | 76, -0.99 | 21, -0.21 |
| 127.7 | B3 | 0, 0.00 | 2, -0.19 | 63, -0.85 | 35, -0.37 |
| 128.3 | B1 | 1, 0.02 | 2, -0.16 | 78, -1.08 | 19, -0.21 |
| 129.2 | A | 0, 0.01 | 1, -0.12 | 66, -0.91 | 32, -0.34 |
| 130.1 | B2 | 1, 0.03 | 11, -0.81 | 50, -0.70 | 39, -0.42 |
| 130.5 | B1 | 0, 0.01 | 29, -1.80 | 62, -0.85 | 9, -0.09 |
| 141.8 | B2 | 6, 0.32 | 49, -3.60 | 41, -0.61 | 5, -0.05 |
| 150.1 | B2 | 2, 0.10 | 11, -0.95 | 70, -1.11 | 18, -0.21 |
| 151.0 | B1 | 3, 0.15 | 16, -1.49 | 51, -0.82 | 30, -0.38 |
| 168.4 | B3 | 0, 0.00 | 64, -6.04 | 21, -0.38 | 15, -0.21 |
| 169.7 | A | 9, 0.56 | 69, -6.70 | 13, -0.24 | 9, -0.12 |
| 170.9 | B1 | 2, 0.15 | 21, -2.21 | 71, -1.29 | 5, -0.08 |
| 186.4 | B2 | 8, 0.55 | 76, -8.81 | 13, -0.33 | 3, -0.05 |
| 189.0 | B1 | 12, 0.82 | 72, -7.87 | 12, -0.25 | 4, -0.06 |
| 191.4 | B2 | 3, 0.22 | 32, -3.04 | 57, -1.11 | 8, -0.12 |
| 205.9 | B3 | 9, 0.67 | 61, -7.31 | 25, -0.55 | 5, -0.09 |
| 215.3 | B1 | 1, 0.05 | 84, -10.32 | 14, -0.31 | 1, -0.03 |
| 224.4 | A | 2, 0.16 | 84, -10.77 | 11, -0.27 | 3, -0.05 |
| 227.3 | B2 | 2, 0.17 | 85, -10.94 | 12, -0.30 | 1, -0.02 |
| 237.8 | A | 4, 0.40 | 79, -10.76 | 10, -0.25 | 6, -0.12 |
| 238.6 | B3 | 5, 0.42 | 74, -10.25 | 16, -0.42 | 5, -0.11 |
| 265.8 | B3 | 1, 0.09 | 38, -5.77 | 61, -1.73 | 0, -0.01 |
| 282.5 | B1 | 1, 0.12 | 18, -3.01 | 80, -2.43 | 0, -0.01 |
| 310.0 | A | 18, 2.08 | 79, -14.23 | 3, -0.09 | 0, -0.01 |
| 334.7 | B3 | 19, 2.41 | 73, -14.27 | 7, -0.25 | 0, -0.01 |
| 373.3 | B3 | 12, 1.71 | 80, -17.08 | 7, -0.29 | 0, 0.00 |
| 389.4 | A | 8, 1.21 | 89, -19.98 | 2, -0.10 | 0, -0.01 |
| 394.4 | B1 | 10, 1.46 | 60, -13.90 | 29, -1.23 | 1, -0.02 |
| 397.6 | B2 | 10, 1.41 | 54, -12.58 | 35, -1.51 | 1, -0.02 |
| 461.5 | B1 | 15, 2.50 | 51, -13.79 | 34, -1.66 | 0, 0.00 |
| 469.2 | B2 | 7, 1.16 | 59, -16.01 | 34, -1.70 | 0, -0.01 |
| 486.5 | B3 | 12, 2.25 | 87, -24.57 | 0, -0.01 | 0, 0.00 |
| 503.2 | B1 | 7, 1.45 | 85, -24.44 | 8, -0.40 | 0, 0.00 |
| 585.6 | A | 8, 1.70 | 57, -19.16 | 35, -2.18 | 0, 0.00 |
| 591.4 | B2 | 10, 2.07 | 57, -19.25 | 34, -2.12 | 0, 0.00 |
| 653.1 | B3 | 59, 11.70 | 41, -22.65 | 0, -0.02 | 0, 0.00 |
| 659.6 | B1 | 78, 19.63 | 21, -8.53 | 1, -0.08 | 0, 0.00 |
| 669.9 | A | 33, 6.20 | 66, -30.28 | 0, -0.02 | 0, 0.00 |
| 679.6 | B3 | 31, 11.18 | 69, -19.97 | 0, -0.02 | 0, 0.00 |
| 683.8 | B2 | 71, 17.50 | 28, -13.28 | 2, -0.13 | 0, 0.00 |
| 687.8 | A | 39, 9.49 | 61, -27.18* | 0, -0.01 | 0, 0.00 |
| 711.8 | A | 25, 10.44 | 75, -22.49 | 0, -0.01 | 0, 0.00 |
| 715.8 | B1 | 11, 3.35 | 76, -30.44 | 13, -1.01 | 0, 0.00 |
| 718.6 | B2 | 11, 2.93 | 79, -33.19 | 10, -0.76 | 0, 0.00 |
| 732.7 | B2 | 14, 5.33 | 80, -30.12 | 7, -0.51 | 0, 0.00 |
| 741.9 | B3 | 7, 2.05 | 85, -35.73 | 8, -0.66 | 0, 0.00 |
| 754.3 | B1 | 6, 1.91 | 82, -35.28 | 11, -0.91 | 0, 0.00 |
| 977.4 | A | 2, 0.67 | 98, -54.94 | 0, -0.01 | 0, 0.00 |
| 982.5 | B3 | 1, 0.47 | 97, -54.58 | 2, -0.17 | 0, 0.00 |
| 985.6 | B2 | 2, 0.75 | 96, -54.23 | 2, -0.20 | 0, 0.00 |
| 991.5 | B1 | 2, 0.59 | 95, -54.02 | 3, -0.33 | 0, 0.00 |
| 1187.3 | B2 | 68, 32.11 | 32, -20.49 | 0, -0.01 | 0, 0.00 |
| 1203.3 | B1 | 68, 32.22 | 32, -21.26 | 0, -0.01 | 0, 0.00 |
| 1204.9 | A | 69, 32.70 | 31, -20.67 | 0, 0.00 | 0, 0.00 |
| 1232.5 | B3 | 68, 33.15 | 32, -21.61 | 0, -0.01 | 0, 0.00 |
| 1323.1 | B1 | 72, 37.69 | 28, -20.21 | 0, 0.00 | 0, 0.00 |
| 1336.4 | B2 | 72, 37.77 | 28, -20.84 | 0, 0.00 | 0, 0.00 |
| 1340.9 | A | 72, 37.89 | 28, -20.93 | 0, 0.00 | 0, 0.00 |
| 1373.8 | B3 | 71, 38.39 | 29, -22.09 | 0, 0.00 | 0, 0.00 |

For a small change of mass, or a mode that the element dominates, and unless the mode mixes with a near one of its own symmetry, a shift is close to ω[√(1 − s(1 − m/m′)) − 1], where m and m′ are the two masses and s is the element's share of the kinetic energy. That is exact for a diatomic molecule, and for any mode to first order in the change of mass. For the mode at 977 cm⁻¹ (A) with ¹⁸O that is 977.4 × [√(1 − 0.980 × 0.1111) − 1] = -54.73 cm⁻¹, against -54.94 from the whole matrix. The shifts are harmonic, and leave out the change of volume and the disorder of a mixture of isotopes.

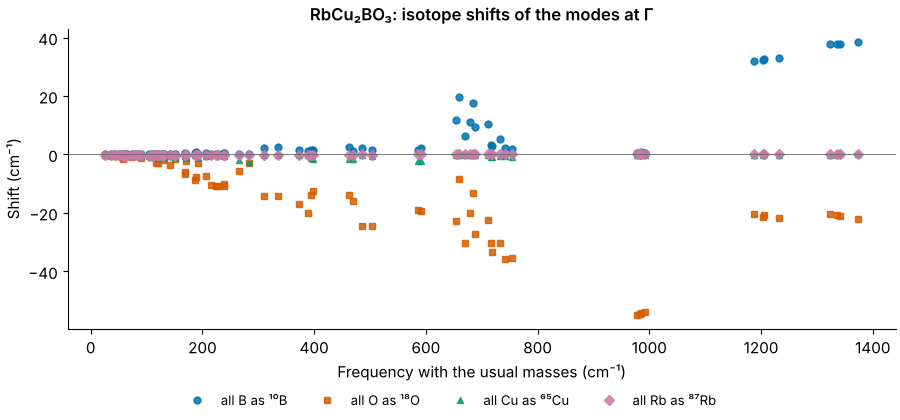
How far each real mode at Γ of polymorph S3 of RbCu2BO3 moves when all atoms of one element are given another isotope's mass.
